# Local structure and the atoms' vibrations: LiInAgAuI6, polymorph F1

The nominal charges in LiInAgAuI6 are Li +1, In +3, Ag +1, Au +1 and I -1.

The phonons here are calculated in the learned interatomic potential that was used for the structure search.

Total scattering and X-ray absorption fine structure see distances between atoms, blurred by vibration. Neighbours tend to move together, so the blur is less than their separate motions would give. For two atoms joined by the unit vector d, the mean square relative displacement is σ² = d·U₁·d + d·U₂·d − 2⟨(d·u₁)(d·u₂)⟩, where U is an atom's own mean square displacement and the last term is summed over all the phonons with their phases.

Polymorph F1 is an ensemble of orderings. This covers ordering F1-1 (P1, 20 atoms) and ordering S9 (P1, 20 atoms), which stand for 69% and 29% of its weight at 300 K, each for itself and for any uncalculated orderings that are assigned to it.

## Ordering F1-1

The phonons are the learned potential's, from a supercell of 1200 atoms and a mesh of 14×12×4 wave vectors. Distances are those of its static structure, with no thermal expansion.

### Near contacts

Each row is a set of contacts that symmetry makes equal, in the first shell of its two elements. Two elements are listed if their shortest distance is within 1.25 times the larger of their nearest-neighbour distances. A shell ends at the widest gap in their distances that begins within 1.35 times the shortest. σ² is in Å². The last column is the share of the two atoms' separate motion at 300 K that their moving together removes.

| Pair | Length (Å) | In the primitive cell | σ² at 20 K | σ² at 100 K | σ² at 200 K | σ² at 300 K | σ² at 450 K | σ² at 600 K | Correlation |
| --- | --- | --- | --- | --- | --- | --- | --- | --- | --- |
| Li–Ag | 3.464 | 1 | 0.0130 | 0.0223 | 0.0375 | 0.0539 | 0.0791 | 0.1047 | 34% |
| Li–I | 2.729 | 1 | 0.0090 | 0.0098 | 0.0128 | 0.0169 | 0.0237 | 0.0308 | 78% |
| Li–I | 2.731 | 1 | 0.0090 | 0.0098 | 0.0128 | 0.0170 | 0.0238 | 0.0310 | 78% |
| Li–I | 2.734 | 1 | 0.0091 | 0.0099 | 0.0130 | 0.0172 | 0.0242 | 0.0315 | 79% |
| Li–I | 2.735 | 1 | 0.0091 | 0.0100 | 0.0131 | 0.0173 | 0.0243 | 0.0316 | 79% |
| Li–I | 2.751 | 1 | 0.0093 | 0.0103 | 0.0137 | 0.0182 | 0.0256 | 0.0334 | 79% |
| Li–I | 2.755 | 1 | 0.0096 | 0.0106 | 0.0141 | 0.0188 | 0.0266 | 0.0347 | 78% |
| Li–I | 2.767 | 1 | 0.0098 | 0.0108 | 0.0145 | 0.0195 | 0.0276 | 0.0360 | 79% |
| Li–I | 2.778 | 1 | 0.0097 | 0.0110 | 0.0149 | 0.0200 | 0.0284 | 0.0371 | 77% |
| Ag–Ag | 3.115 | 1 | 0.0068 | 0.0213 | 0.0415 | 0.0620 | 0.0928 | 0.1236 | 27% |
| Ag–I | 2.808 | 1 | 0.0026 | 0.0043 | 0.0076 | 0.0111 | 0.0164 | 0.0218 | 87% |
| Ag–I | 2.843 | 1 | 0.0027 | 0.0046 | 0.0082 | 0.0120 | 0.0179 | 0.0237 | 81% |
| Ag–I | 2.848 | 1 | 0.0028 | 0.0049 | 0.0088 | 0.0129 | 0.0192 | 0.0255 | 83% |
| Ag–I | 2.860 | 1 | 0.0028 | 0.0047 | 0.0085 | 0.0124 | 0.0185 | 0.0245 | 82% |
| Ag–I | 2.884 | 1 | 0.0032 | 0.0059 | 0.0108 | 0.0160 | 0.0237 | 0.0316 | 82% |
| Ag–I | 2.913 | 1 | 0.0035 | 0.0071 | 0.0132 | 0.0195 | 0.0290 | 0.0386 | 80% |
| Ag–I | 2.939 | 1 | 0.0036 | 0.0070 | 0.0131 | 0.0193 | 0.0288 | 0.0383 | 78% |
| Ag–I | 2.944 | 1 | 0.0036 | 0.0072 | 0.0134 | 0.0198 | 0.0295 | 0.0392 | 76% |
| Ag–Au | 3.036 | 1 | 0.0046 | 0.0131 | 0.0253 | 0.0377 | 0.0564 | 0.0752 | 52% |
| Ag–Au | 3.041 | 1 | 0.0048 | 0.0136 | 0.0264 | 0.0393 | 0.0588 | 0.0784 | 50% |
| Ag–Au | 3.099 | 1 | 0.0064 | 0.0214 | 0.0420 | 0.0628 | 0.0940 | 0.1252 | 31% |
| Ag–Au | 3.691 | 1 | 0.0065 | 0.0217 | 0.0426 | 0.0637 | 0.0954 | 0.1271 | 21% |
| Ag–Au | 3.757 | 1 | 0.0066 | 0.0224 | 0.0440 | 0.0658 | 0.0986 | 0.1314 | 27% |
| Ag–Au | 3.844 | 1 | 0.0059 | 0.0193 | 0.0377 | 0.0563 | 0.0843 | 0.1123 | 28% |
| In–I | 2.717 | 1 | 0.0016 | 0.0018 | 0.0028 | 0.0039 | 0.0057 | 0.0075 | 93% |
| In–I | 2.718 | 1 | 0.0016 | 0.0019 | 0.0028 | 0.0040 | 0.0058 | 0.0076 | 93% |
| In–I | 2.721 | 1 | 0.0016 | 0.0019 | 0.0028 | 0.0040 | 0.0058 | 0.0076 | 93% |
| In–I | 2.721 | 1 | 0.0016 | 0.0019 | 0.0028 | 0.0040 | 0.0058 | 0.0076 | 93% |
| In–I | 2.721 | 1 | 0.0016 | 0.0019 | 0.0028 | 0.0040 | 0.0058 | 0.0076 | 93% |
| In–I | 2.723 | 1 | 0.0016 | 0.0019 | 0.0028 | 0.0040 | 0.0058 | 0.0077 | 93% |
| In–I | 2.724 | 1 | 0.0016 | 0.0019 | 0.0029 | 0.0040 | 0.0059 | 0.0077 | 93% |
| In–I | 2.724 | 1 | 0.0016 | 0.0019 | 0.0029 | 0.0040 | 0.0058 | 0.0077 | 93% |
| Au–I | 2.565 | 1 | 0.0012 | 0.0014 | 0.0022 | 0.0031 | 0.0044 | 0.0058 | 95% |
| Au–I | 2.567 | 1 | 0.0012 | 0.0014 | 0.0022 | 0.0031 | 0.0045 | 0.0059 | 95% |
| Au–I | 2.567 | 1 | 0.0012 | 0.0014 | 0.0022 | 0.0030 | 0.0044 | 0.0058 | 95% |
| Au–I | 2.571 | 1 | 0.0012 | 0.0015 | 0.0022 | 0.0031 | 0.0046 | 0.0060 | 95% |
| Au–Au | 3.057 | 1 | 0.0039 | 0.0112 | 0.0218 | 0.0326 | 0.0488 | 0.0650 | 57% |

Where a shell is narrow, a measurement sees its thermal σ² and the static variance of its lengths added together. By kind, and split at any gap of over 0.2 Å, these are:

| Pair | Contacts in the primitive cell | Mean length (Å) | Static variance (Å²) | Thermal σ² at 20 K (Å²) | At 300 K | Range of lengths (Å) | Range of σ² at 300 K |
| --- | --- | --- | --- | --- | --- | --- | --- |
| Li–Ag | 1 | 3.464 | 0.0000 | 0.0130 | 0.0539 | 3.464 to 3.464 | 0.0539 to 0.0539 |
| Li–I | 8 | 2.747 | 0.0003 | 0.0093 | 0.0181 | 2.729 to 2.778 | 0.0169 to 0.0200 |
| Ag–Ag | 1 | 3.115 | 0.0000 | 0.0068 | 0.0620 | 3.115 to 3.115 | 0.0620 to 0.0620 |
| Ag–I | 8 | 2.880 | 0.0021 | 0.0031 | 0.0154 | 2.808 to 2.944 | 0.0111 to 0.0198 |
| Ag–Au from 3.04 Å | 3 | 3.059 | 0.0008 | 0.0053 | 0.0466 | 3.036 to 3.099 | 0.0377 to 0.0628 |
| Ag–Au from 3.69 Å | 3 | 3.764 | 0.0039 | 0.0063 | 0.0619 | 3.691 to 3.844 | 0.0563 to 0.0658 |
| In–I | 8 | 2.721 | 0.0000 | 0.0016 | 0.0040 | 2.717 to 2.724 | 0.0039 to 0.0040 |
| Au–I | 4 | 2.567 | 0.0000 | 0.0012 | 0.0031 | 2.565 to 2.571 | 0.0030 to 0.0031 |
| Au–Au | 1 | 3.057 | 0.0000 | 0.0039 | 0.0326 | 3.057 to 3.057 | 0.0326 to 0.0326 |

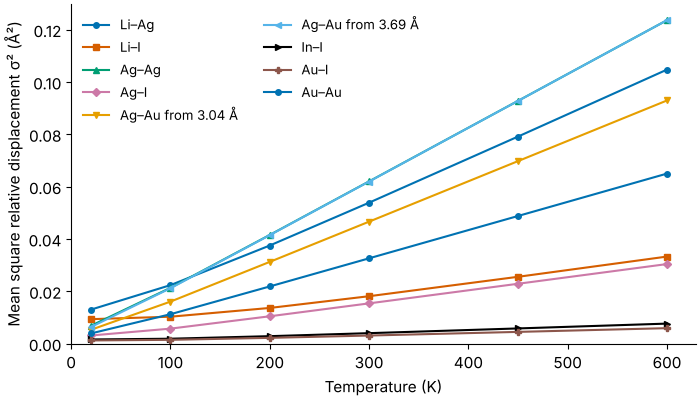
The mean σ² of each kind of near contact in ordering F1-1. A stiff bond has a small value that rises slowly.

### Pair distribution

Every pair within 13.5 Å adds a Gaussian of variance σ² at its distance. With ρᵢⱼ(r) the pairs of two elements per Å and per atom, each counted from both of its atoms, ρ the atoms per Å³ and w an element's weight, G(r) = Σ wᵢ·wⱼ·ρᵢⱼ(r)/(⟨w⟩²·r) − 4πr·ρ. Here ρ = 1/36.035. For X-rays w is taken as the atomic number, and for neutrons it is the natural element's scattering length in pymatgen's table. That length is negative for Li, whose pairs with the other elements give negative peaks. At 300 K, in 1/Å²:

| r (Å) | X-rays | neutrons |
| --- | --- | --- |
| 1.20 | −0.42 | −0.42 |
| 1.30 | −0.45 | −0.45 |
| 1.40 | −0.49 | −0.49 |
| 1.50 | −0.52 | −0.52 |
| 1.60 | −0.56 | −0.56 |
| 1.70 | −0.59 | −0.59 |
| 1.80 | −0.63 | −0.63 |
| 1.90 | −0.66 | −0.66 |
| 2.00 | −0.70 | −0.70 |
| 2.10 | −0.73 | −0.73 |
| 2.20 | −0.77 | −0.77 |
| 2.30 | −0.80 | −0.80 |
| 2.40 | −0.81 | −0.82 |
| 2.50 | 0.10 | 0.07 |
| 2.60 | 1.17 | 1.01 |
| 2.70 | 1.57 | 1.15 |
| 2.80 | 0.97 | 0.85 |
| 2.90 | 0.27 | 0.46 |
| 3.00 | −0.04 | 0.19 |
| 3.10 | −0.39 | −0.23 |
| 3.20 | −0.66 | −0.58 |
| 3.30 | −0.85 | −0.83 |
| 3.40 | −0.95 | −0.97 |
| 3.50 | −0.95 | −0.98 |
| 3.60 | −0.85 | −0.85 |
| 3.70 | −0.63 | −0.60 |
| 3.80 | −0.30 | −0.22 |
| 3.90 | 0.12 | 0.23 |
| 4.00 | 0.57 | 0.71 |
| 4.10 | 0.99 | 1.13 |
| 4.20 | 1.30 | 1.43 |
| 4.30 | 1.42 | 1.54 |
| 4.40 | 1.34 | 1.47 |
| 4.50 | 1.11 | 1.24 |
| 4.60 | 0.80 | 0.90 |
| 4.70 | 0.51 | 0.55 |
| 4.80 | 0.33 | 0.30 |
| 4.90 | 0.25 | 0.13 |
| 5.00 | 0.20 | 0.03 |
| 5.10 | 0.19 | 0.01 |
| 5.20 | −0.12 | −0.28 |
| 5.30 | −0.47 | −0.58 |
| 5.40 | −0.64 | −0.69 |
| 5.50 | −0.72 | −0.71 |
| 5.60 | −0.73 | −0.68 |
| 5.70 | −0.67 | −0.60 |
| 5.80 | −0.58 | −0.49 |
| 5.90 | −0.48 | −0.39 |
| 6.00 | −0.40 | −0.31 |
| 6.10 | −0.37 | −0.29 |
| 6.20 | −0.36 | −0.31 |
| 6.30 | −0.32 | −0.32 |
| 6.40 | −0.22 | −0.27 |
| 6.50 | −0.09 | −0.18 |
| 6.60 | −0.01 | −0.13 |
| 6.70 | −0.07 | −0.17 |
| 6.80 | −0.24 | −0.29 |
| 6.90 | −0.42 | −0.42 |
| 7.00 | −0.50 | −0.44 |
| 7.10 | −0.39 | −0.27 |
| 7.20 | −0.07 | 0.10 |
| 7.30 | 0.40 | 0.60 |
| 7.40 | 0.89 | 1.12 |
| 7.50 | 1.27 | 1.49 |
| 7.60 | 1.43 | 1.61 |
| 7.70 | 1.33 | 1.44 |
| 7.80 | 1.05 | 1.08 |
| 7.90 | 0.68 | 0.64 |
| 8.00 | 0.31 | 0.24 |

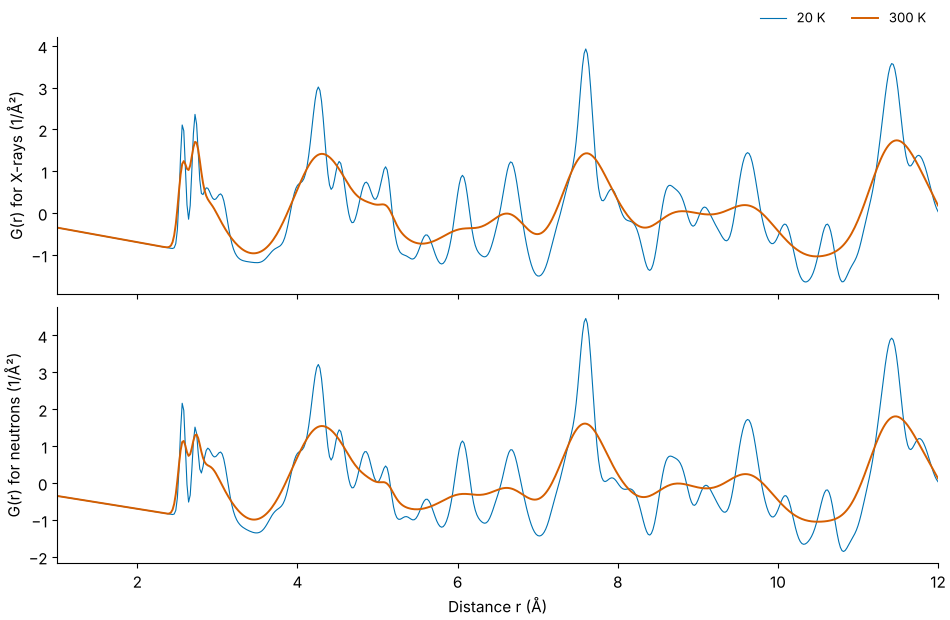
The reduced pair distribution function of ordering F1-1 at 20 and 300 K, weighted for X-rays and for neutrons. The peaks' widths come from harmonic vibration alone, with no instrument's blur.

### Kinetic energies and isotopes

An atom's kinetic energy K is half of its share of every mode's energy, and its mean force constant is its mass times its mean square angular frequency. K exceeds the classical 3kT/2 by an amount that, when hot, goes as the force constant over the mass, so among one element's sites the stiffest draws the heavy isotopes most. Modes too soft to count elsewhere are given their classical energy here. For a nominal isotope one unit heavier than the element's mean mass m, whether or not it has one, ln β = (K/kT − 3/2)/(m + 1), to first order in the mass. For the first site below at 300 K that is (44.897/25.852 − 1.5)/(6.94 + 1) = 29.81×10⁻³. Between two phases at equilibrium the difference of their 1000 ln β is the vibrational part of the fractionation, per thousand. In the heaviest elements the nucleus's size matters more.

| Element | Atoms | Nearest neighbour (Å) | K at 20 K (meV) | K at 300 K | K at 600 K | Force constant (N/m) | 1000 ln β at 300 K | At 600 K |
| --- | --- | --- | --- | --- | --- | --- | --- | --- |
| Li | 1 | 2.729 | 26.734 | 44.897 | 80.692 | 35 | 29.81 | 7.64 |
| Li | 1 | 2.751 | 25.012 | 44.169 | 80.312 | 31 | 26.27 | 6.71 |
| Ag | 1 | 2.843 | 6.722 | 39.230 | 77.783 | 39 | 0.16 | 0.04 |
| Ag | 1 | 2.808 | 6.556 | 39.215 | 77.775 | 38 | 0.16 | 0.04 |
| In | 1 | 2.718 | 11.936 | 40.337 | 78.343 | 144 | 0.52 | 0.13 |
| In | 1 | 2.717 | 11.970 | 40.354 | 78.352 | 145 | 0.53 | 0.13 |
| I | 1 | 2.721 | 6.943 | 39.361 | 77.850 | 59 | 0.18 | 0.04 |
| I | 1 | 2.567 | 8.629 | 39.600 | 77.970 | 83 | 0.25 | 0.06 |
| I | 1 | 2.565 | 8.322 | 39.588 | 77.964 | 82 | 0.25 | 0.06 |
| I | 1 | 2.724 | 7.646 | 39.435 | 77.886 | 67 | 0.20 | 0.05 |
| I | 1 | 2.724 | 6.946 | 39.363 | 77.851 | 59 | 0.18 | 0.04 |
| I | 1 | 2.723 | 6.893 | 39.355 | 77.847 | 59 | 0.17 | 0.04 |
| I | 1 | 2.567 | 8.190 | 39.552 | 77.946 | 79 | 0.23 | 0.06 |
| I | 1 | 2.721 | 6.937 | 39.361 | 77.850 | 59 | 0.18 | 0.04 |
| I | 1 | 2.718 | 7.236 | 39.378 | 77.858 | 61 | 0.18 | 0.05 |
| I | 1 | 2.721 | 6.976 | 39.367 | 77.853 | 60 | 0.18 | 0.04 |
| I | 1 | 2.571 | 8.819 | 39.626 | 77.983 | 86 | 0.26 | 0.06 |
| I | 1 | 2.717 | 6.937 | 39.366 | 77.852 | 60 | 0.18 | 0.04 |
| Au | 1 | 2.565 | 6.692 | 39.413 | 77.877 | 101 | 0.12 | 0.03 |
| Au | 1 | 2.567 | 6.725 | 39.411 | 77.876 | 100 | 0.12 | 0.03 |

## Ordering S9

The phonons are the learned potential's, from a supercell of 1120 atoms and a mesh of 14×12×4 wave vectors. Distances are those of its static structure, with no thermal expansion.

### Near contacts

Each row is a set of contacts that symmetry makes equal, in the first shell of its two elements. Two elements are listed if their shortest distance is within 1.25 times the larger of their nearest-neighbour distances. A shell ends at the widest gap in their distances that begins within 1.35 times the shortest. σ² is in Å². The last column is the share of the two atoms' separate motion at 300 K that their moving together removes.

| Pair | Length (Å) | In the primitive cell | σ² at 20 K | σ² at 100 K | σ² at 200 K | σ² at 300 K | σ² at 450 K | σ² at 600 K | Correlation |
| --- | --- | --- | --- | --- | --- | --- | --- | --- | --- |
| Li–Ag | 3.456 | 1 | 0.0131 | 0.0226 | 0.0379 | 0.0545 | 0.0800 | 0.1059 | 36% |
| Li–I | 2.733 | 1 | 0.0091 | 0.0099 | 0.0130 | 0.0172 | 0.0241 | 0.0314 | 81% |
| Li–I | 2.735 | 1 | 0.0091 | 0.0099 | 0.0130 | 0.0172 | 0.0242 | 0.0315 | 79% |
| Li–I | 2.737 | 1 | 0.0091 | 0.0100 | 0.0132 | 0.0175 | 0.0246 | 0.0320 | 80% |
| Li–I | 2.739 | 1 | 0.0092 | 0.0101 | 0.0133 | 0.0176 | 0.0247 | 0.0322 | 81% |
| Li–I | 2.749 | 1 | 0.0093 | 0.0103 | 0.0136 | 0.0181 | 0.0255 | 0.0332 | 79% |
| Li–I | 2.753 | 1 | 0.0095 | 0.0105 | 0.0139 | 0.0186 | 0.0262 | 0.0342 | 80% |
| Li–I | 2.761 | 1 | 0.0095 | 0.0105 | 0.0141 | 0.0188 | 0.0266 | 0.0347 | 78% |
| Li–I | 2.775 | 1 | 0.0099 | 0.0111 | 0.0150 | 0.0201 | 0.0285 | 0.0373 | 79% |
| Ag–Ag | 3.088 | 1 | 0.0064 | 0.0195 | 0.0380 | 0.0567 | 0.0848 | 0.1129 | 36% |
| Ag–I | 2.806 | 1 | 0.0027 | 0.0045 | 0.0079 | 0.0116 | 0.0172 | 0.0229 | 88% |
| Ag–I | 2.843 | 1 | 0.0027 | 0.0045 | 0.0079 | 0.0116 | 0.0172 | 0.0229 | 86% |
| Ag–I | 2.854 | 1 | 0.0030 | 0.0054 | 0.0099 | 0.0145 | 0.0216 | 0.0288 | 83% |
| Ag–I | 2.857 | 1 | 0.0028 | 0.0049 | 0.0089 | 0.0130 | 0.0193 | 0.0256 | 82% |
| Ag–I | 2.867 | 1 | 0.0029 | 0.0052 | 0.0094 | 0.0138 | 0.0206 | 0.0273 | 84% |
| Ag–I | 2.884 | 1 | 0.0034 | 0.0066 | 0.0122 | 0.0180 | 0.0269 | 0.0358 | 85% |
| Ag–I | 2.920 | 1 | 0.0035 | 0.0070 | 0.0130 | 0.0193 | 0.0287 | 0.0382 | 81% |
| Ag–I | 2.924 | 1 | 0.0034 | 0.0065 | 0.0120 | 0.0177 | 0.0264 | 0.0351 | 81% |
| Ag–Au | 3.038 | 1 | 0.0049 | 0.0141 | 0.0273 | 0.0407 | 0.0609 | 0.0811 | 55% |
| Ag–Au | 3.152 | 1 | 0.0076 | 0.0273 | 0.0537 | 0.0803 | 0.1203 | 0.1603 | 22% |
| Ag–Au | 3.195 | 1 | 0.0096 | 0.0369 | 0.0729 | 0.1091 | 0.1635 | 0.2179 | 6% |
| Ag–Au | 3.754 | 1 | 0.0074 | 0.0263 | 0.0518 | 0.0774 | 0.1160 | 0.1545 | 27% |
| Ag–Au | 3.786 | 1 | 0.0074 | 0.0266 | 0.0524 | 0.0784 | 0.1174 | 0.1565 | 23% |
| Ag–Au | 3.792 | 1 | 0.0067 | 0.0231 | 0.0454 | 0.0678 | 0.1015 | 0.1353 | 26% |
| In–I | 2.720 | 1 | 0.0016 | 0.0018 | 0.0028 | 0.0040 | 0.0058 | 0.0076 | 94% |
| In–I | 2.721 | 1 | 0.0016 | 0.0019 | 0.0028 | 0.0040 | 0.0058 | 0.0076 | 94% |
| In–I | 2.721 | 1 | 0.0016 | 0.0019 | 0.0028 | 0.0040 | 0.0058 | 0.0076 | 94% |
| In–I | 2.721 | 1 | 0.0016 | 0.0019 | 0.0029 | 0.0040 | 0.0058 | 0.0077 | 94% |
| In–I | 2.723 | 1 | 0.0016 | 0.0019 | 0.0028 | 0.0040 | 0.0058 | 0.0077 | 93% |
| In–I | 2.723 | 1 | 0.0016 | 0.0019 | 0.0028 | 0.0040 | 0.0058 | 0.0077 | 93% |
| In–I | 2.724 | 1 | 0.0016 | 0.0019 | 0.0029 | 0.0040 | 0.0058 | 0.0077 | 93% |
| In–I | 2.728 | 1 | 0.0016 | 0.0019 | 0.0029 | 0.0041 | 0.0060 | 0.0079 | 94% |
| Au–I | 2.561 | 1 | 0.0012 | 0.0014 | 0.0021 | 0.0030 | 0.0044 | 0.0057 | 95% |
| Au–I | 2.563 | 1 | 0.0012 | 0.0014 | 0.0022 | 0.0031 | 0.0045 | 0.0059 | 96% |
| Au–I | 2.564 | 1 | 0.0012 | 0.0014 | 0.0021 | 0.0030 | 0.0044 | 0.0058 | 95% |
| Au–I | 2.569 | 1 | 0.0012 | 0.0014 | 0.0022 | 0.0031 | 0.0045 | 0.0059 | 96% |
| Au–Au | 3.053 | 1 | 0.0039 | 0.0114 | 0.0221 | 0.0330 | 0.0494 | 0.0658 | 60% |

Where a shell is narrow, a measurement sees its thermal σ² and the static variance of its lengths added together. By kind, and split at any gap of over 0.2 Å, these are:

| Pair | Contacts in the primitive cell | Mean length (Å) | Static variance (Å²) | Thermal σ² at 20 K (Å²) | At 300 K | Range of lengths (Å) | Range of σ² at 300 K |
| --- | --- | --- | --- | --- | --- | --- | --- |
| Li–Ag | 1 | 3.456 | 0.0000 | 0.0131 | 0.0545 | 3.456 to 3.456 | 0.0545 to 0.0545 |
| Li–I | 8 | 2.748 | 0.0002 | 0.0093 | 0.0181 | 2.733 to 2.775 | 0.0172 to 0.0201 |
| Ag–Ag | 1 | 3.088 | 0.0000 | 0.0064 | 0.0567 | 3.088 to 3.088 | 0.0567 to 0.0567 |
| Ag–I | 8 | 2.869 | 0.0014 | 0.0030 | 0.0150 | 2.806 to 2.924 | 0.0116 to 0.0193 |
| Ag–Au from 3.04 Å | 3 | 3.128 | 0.0044 | 0.0074 | 0.0767 | 3.038 to 3.195 | 0.0407 to 0.1091 |
| Ag–Au from 3.75 Å | 3 | 3.777 | 0.0003 | 0.0072 | 0.0745 | 3.754 to 3.792 | 0.0678 to 0.0784 |
| In–I | 8 | 2.723 | 0.0000 | 0.0016 | 0.0040 | 2.720 to 2.728 | 0.0040 to 0.0041 |
| Au–I | 4 | 2.564 | 0.0000 | 0.0012 | 0.0030 | 2.561 to 2.569 | 0.0030 to 0.0031 |
| Au–Au | 1 | 3.053 | 0.0000 | 0.0039 | 0.0330 | 3.053 to 3.053 | 0.0330 to 0.0330 |

### Pair distribution

Every pair within 13.5 Å adds a Gaussian of variance σ² at its distance. With ρᵢⱼ(r) the pairs of two elements per Å and per atom, each counted from both of its atoms, ρ the atoms per Å³ and w an element's weight, G(r) = Σ wᵢ·wⱼ·ρᵢⱼ(r)/(⟨w⟩²·r) − 4πr·ρ. Here ρ = 1/36.251. For X-rays w is taken as the atomic number, and for neutrons it is the natural element's scattering length in pymatgen's table. That length is negative for Li, whose pairs with the other elements give negative peaks. At 300 K, in 1/Å²:

| r (Å) | X-rays | neutrons |
| --- | --- | --- |
| 1.20 | −0.42 | −0.42 |
| 1.30 | −0.45 | −0.45 |
| 1.40 | −0.49 | −0.49 |
| 1.50 | −0.52 | −0.52 |
| 1.60 | −0.55 | −0.55 |
| 1.70 | −0.59 | −0.59 |
| 1.80 | −0.62 | −0.62 |
| 1.90 | −0.66 | −0.66 |
| 2.00 | −0.69 | −0.69 |
| 2.10 | −0.73 | −0.73 |
| 2.20 | −0.76 | −0.76 |
| 2.30 | −0.79 | −0.79 |
| 2.40 | −0.80 | −0.81 |
| 2.50 | 0.18 | 0.16 |
| 2.60 | 1.13 | 0.98 |
| 2.70 | 1.57 | 1.16 |
| 2.80 | 1.01 | 0.89 |
| 2.90 | 0.25 | 0.42 |
| 3.00 | −0.12 | 0.09 |
| 3.10 | −0.46 | −0.33 |
| 3.20 | −0.69 | −0.61 |
| 3.30 | −0.83 | −0.80 |
| 3.40 | −0.90 | −0.91 |
| 3.50 | −0.89 | −0.91 |
| 3.60 | −0.78 | −0.78 |
| 3.70 | −0.57 | −0.54 |
| 3.80 | −0.28 | −0.21 |
| 3.90 | 0.08 | 0.18 |
| 4.00 | 0.49 | 0.61 |
| 4.10 | 0.90 | 1.03 |
| 4.20 | 1.23 | 1.36 |
| 4.30 | 1.39 | 1.51 |
| 4.40 | 1.34 | 1.47 |
| 4.50 | 1.14 | 1.27 |
| 4.60 | 0.83 | 0.93 |
| 4.70 | 0.51 | 0.56 |
| 4.80 | 0.29 | 0.28 |
| 4.90 | 0.20 | 0.12 |
| 5.00 | 0.21 | 0.09 |
| 5.10 | 0.28 | 0.16 |
| 5.20 | 0.02 | −0.11 |
| 5.30 | −0.30 | −0.40 |
| 5.40 | −0.51 | −0.57 |
| 5.50 | −0.66 | −0.68 |
| 5.60 | −0.73 | −0.72 |
| 5.70 | −0.73 | −0.69 |
| 5.80 | −0.66 | −0.60 |
| 5.90 | −0.57 | −0.49 |
| 6.00 | −0.47 | −0.38 |
| 6.10 | −0.38 | −0.30 |
| 6.20 | −0.32 | −0.26 |
| 6.30 | −0.26 | −0.23 |
| 6.40 | −0.19 | −0.21 |
| 6.50 | −0.09 | −0.17 |
| 6.60 | −0.02 | −0.12 |
| 6.70 | −0.02 | −0.11 |
| 6.80 | −0.14 | −0.19 |
| 6.90 | −0.32 | −0.32 |
| 7.00 | −0.48 | −0.42 |
| 7.10 | −0.50 | −0.41 |
| 7.20 | −0.33 | −0.21 |
| 7.30 | 0.01 | 0.16 |
| 7.40 | 0.49 | 0.66 |
| 7.50 | 0.99 | 1.17 |
| 7.60 | 1.38 | 1.56 |
| 7.70 | 1.56 | 1.69 |
| 7.80 | 1.46 | 1.54 |
| 7.90 | 1.14 | 1.17 |
| 8.00 | 0.70 | 0.68 |

### Kinetic energies and isotopes

An atom's kinetic energy K is half of its share of every mode's energy, and its mean force constant is its mass times its mean square angular frequency. K exceeds the classical 3kT/2 by an amount that, when hot, goes as the force constant over the mass, so among one element's sites the stiffest draws the heavy isotopes most. Modes too soft to count elsewhere are given their classical energy here. For a nominal isotope one unit heavier than the element's mean mass m, whether or not it has one, ln β = (K/kT − 3/2)/(m + 1), to first order in the mass. For the first site below at 300 K that is (44.233/25.852 − 1.5)/(6.94 + 1) = 26.57×10⁻³. Between two phases at equilibrium the difference of their 1000 ln β is the vibrational part of the fractionation, per thousand. In the heaviest elements the nucleus's size matters more.

| Element | Atoms | Nearest neighbour (Å) | K at 20 K (meV) | K at 300 K | K at 600 K | Force constant (N/m) | 1000 ln β at 300 K | At 600 K |
| --- | --- | --- | --- | --- | --- | --- | --- | --- |
| Li | 1 | 2.749 | 25.162 | 44.233 | 80.345 | 31 | 26.57 | 6.79 |
| Li | 1 | 2.733 | 26.596 | 44.835 | 80.660 | 34 | 29.51 | 7.56 |
| Ag | 1 | 2.806 | 6.586 | 39.219 | 77.777 | 38 | 0.16 | 0.04 |
| Ag | 1 | 2.843 | 6.649 | 39.223 | 77.779 | 38 | 0.16 | 0.04 |
| In | 1 | 2.720 | 11.950 | 40.349 | 78.349 | 145 | 0.52 | 0.13 |
| In | 1 | 2.721 | 11.921 | 40.334 | 78.341 | 143 | 0.52 | 0.13 |
| I | 1 | 2.723 | 6.904 | 39.356 | 77.847 | 59 | 0.17 | 0.04 |
| I | 1 | 2.721 | 6.884 | 39.357 | 77.848 | 59 | 0.18 | 0.04 |
| I | 1 | 2.721 | 7.268 | 39.385 | 77.861 | 62 | 0.18 | 0.05 |
| I | 1 | 2.720 | 6.910 | 39.359 | 77.849 | 59 | 0.18 | 0.04 |
| I | 1 | 2.721 | 6.831 | 39.351 | 77.845 | 58 | 0.17 | 0.04 |
| I | 1 | 2.569 | 8.793 | 39.613 | 77.976 | 85 | 0.25 | 0.06 |
| I | 1 | 2.728 | 7.561 | 39.424 | 77.881 | 65 | 0.20 | 0.05 |
| I | 1 | 2.564 | 8.269 | 39.568 | 77.954 | 80 | 0.24 | 0.06 |
| I | 1 | 2.724 | 6.862 | 39.351 | 77.845 | 58 | 0.17 | 0.04 |
| I | 1 | 2.561 | 8.535 | 39.623 | 77.982 | 86 | 0.26 | 0.06 |
| I | 1 | 2.723 | 6.868 | 39.352 | 77.845 | 58 | 0.17 | 0.04 |
| I | 1 | 2.563 | 8.911 | 39.655 | 77.998 | 89 | 0.27 | 0.07 |
| Au | 1 | 2.563 | 6.695 | 39.412 | 77.876 | 100 | 0.12 | 0.03 |
| Au | 1 | 2.561 | 6.638 | 39.413 | 77.877 | 100 | 0.12 | 0.03 |

## Limits

As a test, six supercells were drawn from the harmonic phonons' own distribution of displacements, with zero-point motion. This is the rms force that the harmonic constants miss in them, as a share of the whole, at the first of 100, 300 and 600 K where it passes 40%. The test's supercell is smaller than the phonons', and has harmonic constants of its own. A large share need not shift an element's mean frequency much.

| T (K) | All atoms of ordering F1-1 | Li | Ag | In | I | Au |
| --- | --- | --- | --- | --- | --- | --- |
| 300 | 39% | 41% | 65% | 29% | 35% | 43% |
| 600 | 63% | 53% | 84% | 38% | 49% | 76% |

| T (K) | All atoms of ordering S9 | Li | Ag | In | I | Au |
| --- | --- | --- | --- | --- | --- | --- |
| 100 | 29% | 33% | 57% | 17% | 23% | 37% |
| 300 | 54% | 42% | 83% | 31% | 37% | 71% |

The motion is harmonic, so the peaks are symmetric. These values have no error bar of their own. In ordering F1-1 63% of the rms force at 600 K isn't harmonic, so its values at that temperature and above are rough. For Ag in ordering F1-1 65% of the rms force isn't harmonic at 300 K, so that element's motion is rough from there. In ordering S9 54% of the rms force at 300 K isn't harmonic, so its values at that temperature and above are rough. For Ag in ordering S9 57% of the rms force isn't harmonic at 100 K, so that element's motion is rough from there. No separate long-range electric term is added to the phonons, so the splitting of longitudinal from transverse optical modes is missing at Γ and rough near it. Neutrons are strongly absorbed by natural In, and that absorption is left out.
